# The gap against temperature: Cs5NaSb2O8, polymorph F1

The nominal charges in Cs5NaSb2O8 are Cs +1, Na +1, Sb +5 and O -2.

## The gap against temperature of Cs5NaSb2O8 in polymorph F1

Structure: F1-1 (P-1), 32 atoms; these results are for that ordering alone

Atoms move even at 0 K, and that moves the band edges. The shift is found here by freezing the motion. In a supercell every phonon is given its root mean square amplitude at a temperature, with a random sign, and DFT gives the levels of that one arrangement. Each pattern of signs is calculated forward and reversed, which cancels every term that is odd in the displacements, and several patterns show how much is left of the cross terms between modes. The same signs serve at every temperature. Freezing the atoms is sound between levels that lie far more than a phonon's energy apart, and is rough for closer ones.

The levels are from VASP with r²SCAN+rVV10 at a cutoff of 500 eV. The density is summed at the one wave vector (¼, ¼, ¼) of the supercell, which can split degenerate levels a little, and the wave vectors of the band edges are added with no weight. The weighted point alone sets the Fermi level, so the occupations that VASP prints at the others mean nothing, and the edges are found by counting bands. Only differences from the same supercell at rest are used. A single edge's shift is measured from the cell's mean electrostatic potential, and only the gap's is free of that reference.

### The supercells and their phonons

A displaced supercell samples only the phonons whose waves fit it, so it should be wide in every direction. Among the multiples of the cell of its size, the roundest was taken, and a smaller one to show how much the size matters.

| Supercell | Atoms | Rows, in the cell's vectors | Lengths (Å) | Volume (Å³) |
| --- | --- | --- | --- | --- |
| Main | 64 | −1 −1 0; −1 1 0; 0 −1 −1 | 12.38, 12.40, 12.67 | 1430 |
| Small | 32 | 1 0 0; 0 1 0; 0 0 1 | 8.75, 8.77, 9.32 | 715 |

The phonons come from PET-MAD, a potential learned from r²SCAN, which is the one meant here unless another is named, by displacements of 0.02 Å at DFT's lattice. Its atoms were first relaxed, and moved by at most 0.031 Å. The modes are then laid on DFT's own positions. All of that took 133 s of wall time on 16 virtual x86-64 CPUs (Intel(R) Xeon(R) Processor @ 2.80GHz), loading included. The main supercell has 189 modes besides the translations, all real. Their frequencies in THz are:

```
0.83 0.90 1.17 1.17 1.18 1.20 1.21 1.24 1.26 1.32 1.34 1.34 1.35 1.38 1.39 1.40
1.40 1.45 1.46 1.46 1.47 1.47 1.51 1.53 1.54 1.57 1.59 1.59 1.61 1.62 1.62 1.68
1.68 1.69 1.72 1.72 1.73 1.80 1.81 1.86 1.87 1.92 1.99 2.01 2.06 2.07 2.08 2.10
2.17 2.22 2.27 2.28 2.29 2.30 2.31 2.35 2.37 2.38 2.41 2.42 2.43 2.44 2.45 2.54
2.56 2.63 2.66 2.68 2.72 2.75 2.85 2.86 2.89 2.90 2.91 2.92 2.95 2.96 2.96 3.04
3.10 3.27 3.29 3.35 3.36 3.37 3.41 3.45 3.45 3.46 3.51 3.53 3.60 3.62 3.63 3.66
3.72 3.75 3.93 3.96 3.98 3.98 4.08 4.13 4.30 5.56 5.76 5.77 6.07 6.36 6.41 6.47
6.49 6.75 6.76 6.80 6.91 6.91 6.95 6.96 6.97 7.00 7.40 7.43 7.71 7.71 7.85 7.86
7.87 7.88 7.91 7.95 8.08 8.18 8.25 8.34 8.35 8.37 8.39 8.40 8.41 8.56 8.68 8.70
8.75 8.76 8.77 8.80 9.20 9.30 9.35 9.51 9.55 9.64 10.04 10.08 10.11 21.36 21.38 21.39
21.50 21.54 21.60 21.61 21.63 21.65 21.68 21.68 21.68 21.71 21.75 21.76 21.77 21.77 21.82 21.84
21.87 21.89 22.00 22.03 22.03 22.07 22.08 22.39 22.41 22.56 22.69 22.82 22.85
```

A mode of angular frequency ω has the mean square amplitude σ² = (ħ/2ω) coth(ħω/2kT), in coordinates weighted by the square root of the mass. Summed over the modes, that gives each element's root mean square displacement along one axis, in pm:

| T (K) | O | Na | Sb | Cs |
| --- | --- | --- | --- | --- |
| 0 | 7.6 | 6.4 | 3.5 | 4.6 |
| 75 | 9.2 | 7.5 | 4.6 | 6.7 |
| 150 | 11.7 | 9.2 | 6.1 | 9.2 |
| 300 | 15.9 | 12.4 | 8.5 | 12.8 |
| 600 | 22.3 | 17.4 | 11.9 | 18.1 |

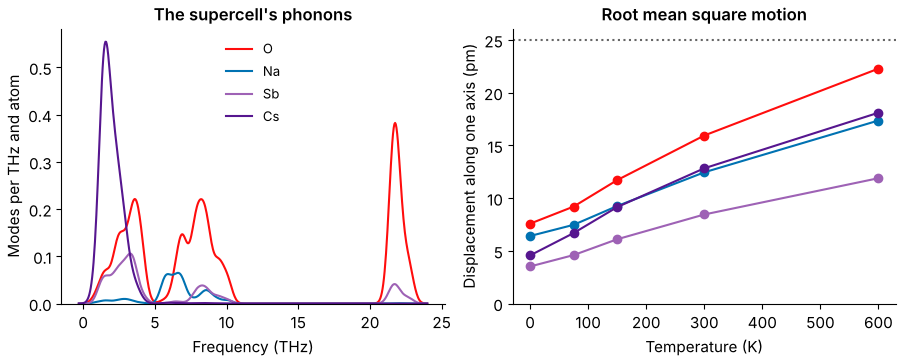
The phonons from which the supercell of 64 atoms is displaced, divided among the elements by their shares of each mode's kinetic energy (left), and each element's harmonic motion (right). Temperatures at which any element passes the dotted line aren't used.

Harmonic motion is taken as a guide only up to 25 pm, and the supercells are displaced as at 0, 300 and 600 K.

### The main supercell, of 64 atoms

At rest its 520 electrons fill 260 bands. VASP's settings, its cycles and its levels round the gap were:

```
ENCUT = 500
EDIFF = 1.92e-05
NBANDS = 318
ISMEAR = 0
SIGMA = 0.02
METAGGA = R2SCAN
LUSE_VDW = True
BPARAM = 11.95
CPARAM = 0.0093
ISYM = -1
```

```
       N       E                     dE             d eps       ncg     rms          rms(c)
DAV:   1    -0.103874648110E+04   -0.10387E+04   -0.13491E+01  2235   0.208E+01    0.623E+00
DAV:   2    -0.103865538845E+04    0.91093E-01   -0.13405E+00  2610   0.106E+01    0.427E+00
DAV:   3    -0.103864085263E+04    0.14536E-01   -0.35256E-01  2595   0.356E+00    0.268E+00
DAV:   4    -0.103863742997E+04    0.34227E-02   -0.71026E-02  2430   0.192E+00    0.187E+00
DAV:   5    -0.103863833576E+04   -0.90578E-03   -0.89488E-03  2415   0.783E-01    0.431E-01
DAV:   6    -0.103863781876E+04    0.51699E-03   -0.38174E-03  2460   0.512E-01    0.304E-01
DAV:   7    -0.103863791152E+04   -0.92761E-04   -0.11864E-03  2235   0.142E-01    0.182E-01
DAV:   8    -0.103863783394E+04    0.77584E-04   -0.32352E-05  1110   0.104E-01    0.629E-02
DAV:   9    -0.103863778516E+04    0.48783E-04   -0.30188E-05  1140   0.881E-02    0.495E-02
DAV:  10    -0.103863779312E+04   -0.79656E-05   -0.24809E-05  1110   0.658E-02    0.866E-03
DAV:  11    -0.103863779142E+04    0.16993E-05   -0.22530E-05  1110   0.665E-02    0.648E-03
DAV:  12    -0.103863779030E+04    0.11268E-05   -0.27406E-05  1155   0.513E-02
   1 F= -.10386378E+04 E0= -.10386378E+04  d E =-.762462E-14
```

```
 k-point     2 :       0.0000    0.0000    0.0000
  band No.  band energies     occupation
    255       1.2719      2.00000
    256       1.3029      2.00000
    257       1.3063      2.00000
    258       1.4004      2.00000
    259       1.4010      2.00000
    260       1.4478      1.99951
    261       4.9853      0.00000
    262       5.9663      0.00000
    263       5.9843      0.00000
    264       5.9897      0.00000
    265       6.2266      0.00000
    266       6.2287      0.00000
```
The first 13 valence levels, from the gap outwards: 1.4478 1.4010 1.4004 1.3063 1.3029 1.2719 1.2702 1.2677 1.2647 1.2534 1.2490 1.2231 1.2034

In the supercell's zone the valence edge lies at Γ, and the conduction edge at Γ. The gap at rest is 4.9853 − 1.4478 = 3.5375 eV, the energy is −1038.6378 eV, and the root mean square force 0.014 eV/Å.

Vibrations mix levels that are closer than a phonon's energy, which here reaches 95 meV. So each edge is followed as the mean of a group of levels, cut off at the widest spacing that starts within 95 meV of the edge and ends beyond 35 meV. That is the mean of 3 levels within 0.047 eV for the valence edge, at 1.4164 eV, and one level for the conduction edge, at 4.9853 eV. Their separation at rest is 3.5689 eV, and its change is taken as the gap's shift.

#### Main supercell at 0 K

Pattern 1, forward: 12 cycles, energy −1037.1925 eV, root mean square force 0.697 eV/Å.

```
 k-point     2 :       0.0000    0.0000    0.0000
  band No.  band energies     occupation
    255       1.4200      2.00000
    256       1.4318      2.00000
    257       1.4398      2.00000
    258       1.4931      2.00000
    259       1.5418      2.00000
    260       1.5932      2.00000
    261       4.9425      0.00000
    262       5.6936      0.00000
    263       5.9373      0.00000
    264       6.0534      0.00000
    265       6.1438      0.00000
    266       6.2601      0.00000
```
The first 13 valence levels, from the gap outwards: 1.5932 1.5418 1.4931 1.4398 1.4318 1.4200 1.3902 1.3818 1.3656 1.3158 1.3068 1.2498 1.2367

Pattern 1, reversed: 12 cycles, energy −1037.2759 eV, root mean square force 0.654 eV/Å.

```
 k-point     2 :       0.0000    0.0000    0.0000
  band No.  band energies     occupation
    255       1.3724      2.00000
    256       1.3984      2.00000
    257       1.4629      2.00000
    258       1.4677      2.00000
    259       1.4848      2.00000
    260       1.5801      2.00000
    261       4.8864      0.00000
    262       5.7211      0.00000
    263       5.7527      0.00000
    264       5.9355      0.00000
    265       5.9842      0.00000
    266       6.0252      0.00000
```
The first 13 valence levels, from the gap outwards: 1.5801 1.4848 1.4677 1.4629 1.3984 1.3724 1.3347 1.3122 1.3080 1.2807 1.2647 1.2566 1.2287

Pattern 2, forward: 12 cycles, energy −1037.2418 eV, root mean square force 0.676 eV/Å.

```
 k-point     2 :       0.0000    0.0000    0.0000
  band No.  band energies     occupation
    255       1.3693      2.00000
    256       1.3769      2.00000
    257       1.4019      2.00000
    258       1.4543      2.00000
    259       1.4675      2.00000
    260       1.5053      2.00000
    261       4.9145      0.00000
    262       5.7585      0.00000
    263       5.8728      0.00000
    264       5.9781      0.00000
    265       5.9947      0.00000
    266       6.0880      0.00000
```
The first 13 valence levels, from the gap outwards: 1.5053 1.4675 1.4543 1.4019 1.3769 1.3693 1.3476 1.3058 1.2969 1.2784 1.2731 1.2517 1.2342

Pattern 2, reversed: 12 cycles, energy −1037.2355 eV, root mean square force 0.685 eV/Å.

```
 k-point     2 :       0.0000    0.0000    0.0000
  band No.  band energies     occupation
    255       1.3660      2.00000
    256       1.4011      2.00000
    257       1.4212      2.00000
    258       1.4327      2.00000
    259       1.4564      2.00000
    260       1.5221      2.00000
    261       4.9374      0.00000
    262       5.7746      0.00000
    263       5.9415      0.00000
    264       5.9573      0.00000
    265       6.0653      0.00000
    266       6.1910      0.00000
```
The first 13 valence levels, from the gap outwards: 1.5221 1.4564 1.4327 1.4212 1.4011 1.3660 1.3388 1.3151 1.3134 1.2869 1.2635 1.2439 1.2349

Pattern 3, forward: 12 cycles, energy −1037.2124 eV, root mean square force 0.693 eV/Å.

```
 k-point     2 :       0.0000    0.0000    0.0000
  band No.  band energies     occupation
    255       1.4012      2.00000
    256       1.4613      2.00000
    257       1.4920      2.00000
    258       1.5172      2.00000
    259       1.5274      2.00000
    260       1.6755      2.00000
    261       4.9137      0.00000
    262       5.7987      0.00000
    263       5.8537      0.00000
    264       5.8809      0.00000
    265       6.1175      0.00000
    266       6.1884      0.00000
```
The first 13 valence levels, from the gap outwards: 1.6755 1.5274 1.5172 1.4920 1.4613 1.4012 1.3855 1.3335 1.3057 1.2969 1.2676 1.2580 1.2446

Pattern 3, reversed: 12 cycles, energy −1037.2749 eV, root mean square force 0.694 eV/Å.

```
 k-point     2 :       0.0000    0.0000    0.0000
  band No.  band energies     occupation
    255       1.3651      2.00000
    256       1.4099      2.00000
    257       1.4303      2.00000
    258       1.4548      2.00000
    259       1.4650      2.00000
    260       1.6081      2.00000
    261       4.9330      0.00000
    262       5.8554      0.00000
    263       5.8812      0.00000
    264       5.8926      0.00000
    265       6.1261      0.00000
    266       6.1639      0.00000
```
The first 13 valence levels, from the gap outwards: 1.6081 1.4650 1.4548 1.4303 1.4099 1.3651 1.3450 1.3262 1.2964 1.2780 1.2718 1.2538 1.2389

| Pattern | Separation, forward (eV) | Reversed (eV) | Their mean (eV) | Less that at rest (meV) | Valence edge's shift (meV) | Conduction edge's shift (meV) |
| --- | --- | --- | --- | --- | --- | --- |
| 1 | 3.3998 | 3.3755 | 3.3877 | −181.2 | +110.4 | −70.8 |
| 2 | 3.4388 | 3.4670 | 3.4529 | −116.0 | +56.6 | −59.3 |
| 3 | 3.3403 | 3.4237 | 3.3820 | −186.9 | +124.9 | −61.9 |

The mean shift of the gap is −161.4 meV, with a standard error of 22.7 meV over the 3 patterns.

#### Main supercell at 300 K

Pattern 1, forward: 12 cycles, energy −1035.4376 eV, root mean square force 0.768 eV/Å.

```
 k-point     2 :       0.0000    0.0000    0.0000
  band No.  band energies     occupation
    255       1.4897      2.00000
    256       1.5121      2.00000
    257       1.5360      2.00000
    258       1.5793      2.00000
    259       1.6269      2.00000
    260       1.7208      2.00000
    261       4.8452      0.00000
    262       5.5646      0.00000
    263       5.7317      0.00000
    264       5.8714      0.00000
    265       6.0435      0.00000
    266       6.0915      0.00000
```
The first 13 valence levels, from the gap outwards: 1.7208 1.6269 1.5793 1.5360 1.5121 1.4897 1.4635 1.4458 1.4279 1.4124 1.3614 1.2950 1.2770

Pattern 1, reversed: 13 cycles, energy −1035.5809 eV, root mean square force 0.719 eV/Å.

```
 k-point     2 :       0.0000    0.0000    0.0000
  band No.  band energies     occupation
    255       1.3803      2.00000
    256       1.4692      2.00000
    257       1.4832      2.00000
    258       1.5383      2.00000
    259       1.5617      2.00000
    260       1.6468      2.00000
    261       4.7937      0.00000
    262       5.5512      0.00000
    263       5.6306      0.00000
    264       5.7879      0.00000
    265       5.8273      0.00000
    266       5.8628      0.00000
```
The first 13 valence levels, from the gap outwards: 1.6468 1.5617 1.5383 1.4832 1.4692 1.3803 1.3633 1.3446 1.3338 1.2918 1.2783 1.2504 1.2431

Pattern 2, forward: 12 cycles, energy −1035.5324 eV, root mean square force 0.721 eV/Å.

```
 k-point     2 :       0.0000    0.0000    0.0000
  band No.  band energies     occupation
    255       1.3875      2.00000
    256       1.4159      2.00000
    257       1.4615      2.00000
    258       1.4779      2.00000
    259       1.5575      2.00000
    260       1.6116      2.00000
    261       4.8261      0.00000
    262       5.5954      0.00000
    263       5.7712      0.00000
    264       5.8362      0.00000
    265       5.8702      0.00000
    266       5.9634      0.00000
```
The first 13 valence levels, from the gap outwards: 1.6116 1.5575 1.4779 1.4615 1.4159 1.3875 1.3810 1.3220 1.3208 1.3098 1.2859 1.2645 1.2321

Pattern 2, reversed: 18 cycles, energy −1035.6412 eV, root mean square force 0.747 eV/Å.

```
 k-point     2 :       0.0000    0.0000    0.0000
  band No.  band energies     occupation
    255       1.4122      2.00000
    256       1.4344      2.00000
    257       1.4459      2.00000
    258       1.4868      2.00000
    259       1.5074      2.00000
    260       1.5339      2.00000
    261       4.8605      0.00000
    262       5.6669      0.00000
    263       5.7716      0.00000
    264       5.8477      0.00000
    265       5.9757      0.00000
    266       6.1624      0.00000
```
The first 13 valence levels, from the gap outwards: 1.5339 1.5074 1.4868 1.4459 1.4344 1.4122 1.3797 1.3497 1.3301 1.3247 1.2976 1.2736 1.2536

Pattern 3, forward: 12 cycles, energy −1035.1928 eV, root mean square force 0.768 eV/Å.

```
 k-point     2 :       0.0000    0.0000    0.0000
  band No.  band energies     occupation
    255       1.4023      2.00000
    256       1.5313      2.00000
    257       1.5656      2.00000
    258       1.5919      2.00000
    259       1.6555      2.00000
    260       1.7642      2.00000
    261       4.7630      0.00000
    262       5.4612      0.00000
    263       5.6261      0.00000
    264       5.7138      0.00000
    265       5.9583      0.00000
    266       6.0446      0.00000
```
The first 13 valence levels, from the gap outwards: 1.7642 1.6555 1.5919 1.5656 1.5313 1.4023 1.3992 1.3587 1.3373 1.3163 1.3097 1.2825 1.2776

Pattern 3, reversed: 12 cycles, energy −1035.5835 eV, root mean square force 0.769 eV/Å.

```
 k-point     2 :       0.0000    0.0000    0.0000
  band No.  band energies     occupation
    255       1.3988      2.00000
    256       1.4556      2.00000
    257       1.4896      2.00000
    258       1.5000      2.00000
    259       1.5562      2.00000
    260       1.7003      2.00000
    261       4.8369      0.00000
    262       5.6663      0.00000
    263       5.7262      0.00000
    264       5.7725      0.00000
    265       5.9775      0.00000
    266       6.0384      0.00000
```
The first 13 valence levels, from the gap outwards: 1.7003 1.5562 1.5000 1.4896 1.4556 1.3988 1.3748 1.3529 1.3204 1.3023 1.2829 1.2656 1.2593

| Pattern | Separation, forward (eV) | Reversed (eV) | Their mean (eV) | Less that at rest (meV) | Valence edge's shift (meV) | Conduction edge's shift (meV) |
| --- | --- | --- | --- | --- | --- | --- |
| 1 | 3.2029 | 3.2114 | 3.2072 | −361.7 | +195.9 | −165.8 |
| 2 | 3.2771 | 3.3511 | 3.3141 | −254.8 | +112.8 | −142.0 |
| 3 | 3.0925 | 3.2514 | 3.1719 | −397.0 | +211.6 | −185.3 |

The mean shift of the gap is −337.8 meV, with a standard error of 42.8 meV over the 3 patterns.

#### Main supercell at 600 K

Pattern 1, forward: 12 cycles, energy −1032.3275 eV, root mean square force 0.993 eV/Å.

```
 k-point     2 :       0.0000    0.0000    0.0000
  band No.  band energies     occupation
    255       1.5879      2.00000
    256       1.6049      2.00000
    257       1.6631      2.00000
    258       1.6970      2.00000
    259       1.7644      2.00000
    260       1.8544      2.00000
    261       4.7050      0.00000
    262       5.3440      0.00000
    263       5.4826      0.00000
    264       5.6279      0.00000
    265       5.7886      0.00000
    266       5.9708      0.00000
```
The first 13 valence levels, from the gap outwards: 1.8544 1.7644 1.6970 1.6631 1.6049 1.5879 1.5680 1.5364 1.5079 1.4956 1.4305 1.3865 1.3527

Pattern 1, reversed: 12 cycles, energy −1032.6990 eV, root mean square force 0.920 eV/Å.

```
 k-point     2 :       0.0000    0.0000    0.0000
  band No.  band energies     occupation
    255       1.4279      2.00000
    256       1.5053      2.00000
    257       1.5579      2.00000
    258       1.6295      2.00000
    259       1.6803      2.00000
    260       1.7864      2.00000
    261       4.6273      0.00000
    262       5.2126      0.00000
    263       5.4365      0.00000
    264       5.5985      0.00000
    265       5.6597      0.00000
    266       5.6944      0.00000
```
The first 13 valence levels, from the gap outwards: 1.7864 1.6803 1.6295 1.5579 1.5053 1.4279 1.4137 1.4051 1.3848 1.3641 1.3222 1.3028 1.2751

Pattern 2, forward: 12 cycles, energy −1032.5161 eV, root mean square force 0.929 eV/Å.

```
 k-point     2 :       0.0000    0.0000    0.0000
  band No.  band energies     occupation
    255       1.4501      2.00000
    256       1.4754      2.00000
    257       1.5277      2.00000
    258       1.5892      2.00000
    259       1.7002      2.00000
    260       1.7479      2.00000
    261       4.6725      0.00000
    262       5.3007      0.00000
    263       5.5875      0.00000
    264       5.6519      0.00000
    265       5.7059      0.00000
    266       5.8463      0.00000
```
The first 13 valence levels, from the gap outwards: 1.7479 1.7002 1.5892 1.5277 1.4754 1.4501 1.4181 1.4047 1.3718 1.3390 1.3207 1.2978 1.2809

Pattern 2, reversed: 12 cycles, energy −1033.0806 eV, root mean square force 0.928 eV/Å.

```
 k-point     2 :       0.0000    0.0000    0.0000
  band No.  band energies     occupation
    255       1.4449      2.00000
    256       1.4851      2.00000
    257       1.4888      2.00000
    258       1.5278      2.00000
    259       1.5995      2.00000
    260       1.6511      2.00000
    261       4.7364      0.00000
    262       5.4816      0.00000
    263       5.5332      0.00000
    264       5.6420      0.00000
    265       5.8727      0.00000
    266       6.0761      0.00000
```
The first 13 valence levels, from the gap outwards: 1.6511 1.5995 1.5278 1.4888 1.4851 1.4449 1.4160 1.3793 1.3655 1.3520 1.3244 1.3044 1.2851

Pattern 3, forward: 12 cycles, energy −1031.6813 eV, root mean square force 0.983 eV/Å.

```
 k-point     2 :       0.0000    0.0000    0.0000
  band No.  band energies     occupation
    255       1.4752      2.00000
    256       1.6086      2.00000
    257       1.6604      2.00000
    258       1.7063      2.00000
    259       1.7960      2.00000
    260       1.8869      2.00000
    261       4.4950      0.00000
    262       5.0083      0.00000
    263       5.3384      0.00000
    264       5.4603      0.00000
    265       5.7366      0.00000
    266       5.9224      0.00000
```
The first 13 valence levels, from the gap outwards: 1.8869 1.7960 1.7063 1.6604 1.6086 1.4752 1.4622 1.4048 1.3922 1.3882 1.3570 1.3384 1.3190

Pattern 3, reversed: 12 cycles, energy −1032.4104 eV, root mean square force 1.014 eV/Å.

```
 k-point     2 :       0.0000    0.0000    0.0000
  band No.  band energies     occupation
    255       1.4732      2.00000
    256       1.5362      2.00000
    257       1.5743      2.00000
    258       1.5845      2.00000
    259       1.6570      2.00000
    260       1.8112      2.00000
    261       4.6642      0.00000
    262       5.2695      0.00000
    263       5.4857      0.00000
    264       5.6064      0.00000
    265       5.8086      0.00000
    266       5.8815      0.00000
```
The first 13 valence levels, from the gap outwards: 1.8112 1.6570 1.5845 1.5743 1.5362 1.4732 1.4349 1.4169 1.3880 1.3562 1.3388 1.3070 1.2962

| Pattern | Separation, forward (eV) | Reversed (eV) | Their mean (eV) | Less that at rest (meV) | Valence edge's shift (meV) | Conduction edge's shift (meV) |
| --- | --- | --- | --- | --- | --- | --- |
| 1 | 2.9331 | 2.9286 | 2.9308 | −638.1 | +318.9 | −319.1 |
| 2 | 2.9934 | 3.1436 | 3.0685 | −500.4 | +219.5 | −280.9 |
| 3 | 2.6986 | 2.9800 | 2.8393 | −729.6 | +323.9 | −405.7 |

The mean shift of the gap is −622.7 meV, with a standard error of 66.6 meV over the 3 patterns.

### The small supercell, of 32 atoms

At rest its 260 electrons fill 130 bands. VASP's settings, its cycles and its levels round the gap were:

```
ENCUT = 500
EDIFF = 9.6e-06
NBANDS = 159
ISMEAR = 0
SIGMA = 0.02
METAGGA = R2SCAN
LUSE_VDW = True
BPARAM = 11.95
CPARAM = 0.0093
ISYM = -1
```

```
       N       E                     dE             d eps       ncg     rms          rms(c)
DAV:   1    -0.519350255304E+03   -0.51935E+03   -0.87521E+00  1152   0.228E+01    0.542E+00
DAV:   2    -0.519347701259E+03    0.25540E-02   -0.78038E-01  1240   0.874E+00    0.346E+00
DAV:   3    -0.519328878252E+03    0.18823E-01   -0.19261E-01  1216   0.488E+00    0.137E+00
DAV:   4    -0.519327918113E+03    0.96014E-03   -0.39253E-02  1192   0.200E+00    0.960E-01
DAV:   5    -0.519328865182E+03   -0.94707E-03   -0.99478E-03  1256   0.588E-01    0.430E-01
DAV:   6    -0.519328383262E+03    0.48192E-03   -0.27162E-03  1160   0.704E-01    0.957E-02
DAV:   7    -0.519328400214E+03   -0.16952E-04   -0.55391E-04  1072   0.129E-01    0.279E-02
DAV:   8    -0.519328388575E+03    0.11639E-04   -0.78618E-05   680   0.885E-02    0.139E-02
DAV:   9    -0.519328384254E+03    0.43206E-05   -0.83606E-06   512   0.461E-02    0.894E-03
DAV:  10    -0.519328377466E+03    0.67882E-05   -0.63659E-06   512   0.562E-02    0.258E-03
DAV:  11    -0.519328377514E+03   -0.48149E-07   -0.47098E-06   512   0.430E-02    0.113E-03
DAV:  12    -0.519328377854E+03   -0.33993E-06   -0.41586E-06   512   0.397E-02
   1 F= -.51932838E+03 E0= -.51932838E+03  d E =-.252187E-13
```

```
 k-point     2 :       0.0000    0.0000    0.0000
  band No.  band energies     occupation
    125       1.2518      2.00000
    126       1.2633      2.00000
    127       1.2676      2.00000
    128       1.3020      2.00000
    129       1.3053      2.00000
    130       1.4462      1.99904
    131       4.9852      0.00000
    132       5.9660      0.00000
    133       5.9841      0.00000
    134       5.9894      0.00000
    135       6.9302      0.00000
    136       7.0327      0.00000
```
The first 9 valence levels, from the gap outwards: 1.4462 1.3053 1.3020 1.2676 1.2633 1.2518 1.2477 1.2220 1.2024

In the supercell's zone the valence edge lies at Γ, and the conduction edge at Γ. The gap at rest is 4.9852 − 1.4462 = 3.5390 eV, the energy is −519.3284 eV, and the root mean square force 0.015 eV/Å.

Vibrations mix levels that are closer than a phonon's energy, which here reaches 94 meV. So each edge is followed as the mean of a group of levels, cut off at the widest spacing that starts within 94 meV of the edge and ends beyond 35 meV. That is one level for the valence edge, at 1.4462 eV, and one level for the conduction edge, at 4.9852 eV. Their separation at rest is 3.5390 eV, and its change is taken as the gap's shift.

#### Small supercell at 300 K

Pattern 1, forward: 12 cycles, energy −517.5422 eV, root mean square force 0.756 eV/Å.

```
 k-point     2 :       0.0000    0.0000    0.0000
  band No.  band energies     occupation
    125       1.3537      2.00000
    126       1.3818      2.00000
    127       1.3912      2.00000
    128       1.4629      2.00000
    129       1.4835      2.00000
    130       1.5309      2.00000
    131       4.7116      0.00000
    132       5.4982      0.00000
    133       5.9808      0.00000
    134       6.0752      0.00000
    135       6.9675      0.00000
    136       7.0694      0.00000
```
The first 9 valence levels, from the gap outwards: 1.5309 1.4835 1.4629 1.3912 1.3818 1.3537 1.2958 1.2733 1.1997

Pattern 1, reversed: 12 cycles, energy −517.5932 eV, root mean square force 0.784 eV/Å.

```
 k-point     2 :       0.0000    0.0000    0.0000
  band No.  band energies     occupation
    125       1.3355      2.00000
    126       1.3539      2.00000
    127       1.4051      2.00000
    128       1.4334      2.00000
    129       1.5297      2.00000
    130       1.6419      2.00000
    131       4.6483      0.00000
    132       5.3698      0.00000
    133       5.7343      0.00000
    134       5.8345      0.00000
    135       6.9431      0.00000
    136       7.0773      0.00000
```
The first 9 valence levels, from the gap outwards: 1.6419 1.5297 1.4334 1.4051 1.3539 1.3355 1.2979 1.2230 1.1702

Pattern 2, forward: 12 cycles, energy −517.8192 eV, root mean square force 0.715 eV/Å.

```
 k-point     2 :       0.0000    0.0000    0.0000
  band No.  band energies     occupation
    125       1.3118      2.00000
    126       1.3433      2.00000
    127       1.3646      2.00000
    128       1.3868      2.00000
    129       1.4237      2.00000
    130       1.5129      2.00000
    131       4.8192      0.00000
    132       5.6217      0.00000
    133       5.8500      0.00000
    134       5.9604      0.00000
    135       6.8033      0.00000
    136       6.9881      0.00000
```
The first 9 valence levels, from the gap outwards: 1.5129 1.4237 1.3868 1.3646 1.3433 1.3118 1.2655 1.2254 1.2010

Pattern 2, reversed: 12 cycles, energy −517.7439 eV, root mean square force 0.744 eV/Å.

```
 k-point     2 :       0.0000    0.0000    0.0000
  band No.  band energies     occupation
    125       1.2683      2.00000
    126       1.2796      2.00000
    127       1.3903      2.00000
    128       1.4770      2.00000
    129       1.5496      2.00000
    130       1.6048      2.00000
    131       4.7542      0.00000
    132       5.4883      0.00000
    133       5.7486      0.00000
    134       5.9156      0.00000
    135       6.9933      0.00000
    136       7.0210      0.00000
```
The first 9 valence levels, from the gap outwards: 1.6048 1.5496 1.4770 1.3903 1.2796 1.2683 1.2487 1.2121 1.1508

| Pattern | Separation, forward (eV) | Reversed (eV) | Their mean (eV) | Less that at rest (meV) | Valence edge's shift (meV) | Conduction edge's shift (meV) |
| --- | --- | --- | --- | --- | --- | --- |
| 1 | 3.1807 | 3.0064 | 3.0936 | −445.4 | +140.2 | −305.2 |
| 2 | 3.3063 | 3.1494 | 3.2279 | −311.1 | +112.7 | −198.5 |

The mean shift of the gap is −378.3 meV, with a standard error of 67.2 meV over the 2 patterns.

### Wider groups of levels

Displacements also make the edge's levels repel those a little further out. That narrows the gap in the real crystal too, but a supercell holds only a few of those levels, and one that happens to lie close can push far too hard. In a flat band the outermost level is also just that of the site which the displacements favour most. The mean of a wider group, cut off at the widest spacing between 0.15 and 0.35 eV from the edge, has none of these effects among its own levels, real or not, though it keeps those with deeper ones, and may take in other bands that move differently. Its difference from the edge's own shift is counted as an error. In the main supercell the wide groups have 13 and 1 of the valence and conduction levels, whose means lie 3.6882 eV apart at rest. In the small supercell the wide groups have 9 and 1 of the valence and conduction levels, whose means lie 3.7065 eV apart at rest.

| Supercell | T (K) | Pattern | Separation, forward (eV) | Reversed (eV) | Their mean less that at rest (meV) |
| --- | --- | --- | --- | --- | --- |
| Main | 0 | 1 | 3.5451 | 3.5209 | −155.3 |
| Main | 0 | 2 | 3.5635 | 3.5839 | −114.6 |
| Main | 0 | 3 | 3.5163 | 3.5681 | −146.0 |
| Main | 300 | 1 | 3.3723 | 3.3949 | −304.7 |
| Main | 300 | 2 | 3.4393 | 3.4736 | −231.8 |
| Main | 300 | 3 | 3.3175 | 3.4324 | −313.3 |
| Main | 600 | 1 | 3.1320 | 3.1615 | −541.5 |
| Main | 600 | 2 | 3.2168 | 3.3038 | −427.9 |
| Main | 600 | 3 | 2.9723 | 3.1892 | −607.5 |
| Small | 300 | 1 | 3.3368 | 3.2716 | −402.3 |
| Small | 300 | 2 | 3.4820 | 3.4007 | −265.1 |

### The amplitudes against DFT's forces

The displaced supercells also test the amplitudes. DFT's forces F do the work W = −F·u against the displacements u, which for harmonic motion is twice the energy E above rest. So 2E − W/2 is the quadratic part of DFT's energy, which should equal the potential's harmonic energy, and W/2 − E is the quartic part.

| T (K) | Pattern | Potential's harmonic energy (eV) | E, mean of the pair (eV) | W, mean of the pair (eV) | Quadratic part (eV) | Quartic part (eV) |
| --- | --- | --- | --- | --- | --- | --- |
| 0 | 1 | 1.406 | 1.404 | 2.833 | 1.391 | 0.013 |
| 0 | 2 | 1.406 | 1.399 | 2.824 | 1.386 | 0.013 |
| 0 | 3 | 1.406 | 1.394 | 2.814 | 1.381 | 0.013 |
| 300 | 1 | 2.906 | 3.129 | 6.770 | 2.872 | 0.256 |
| 300 | 2 | 2.906 | 3.051 | 6.493 | 2.855 | 0.196 |
| 300 | 3 | 2.906 | 3.250 | 7.255 | 2.872 | 0.378 |
| 600 | 1 | 5.142 | 6.125 | 14.332 | 5.083 | 1.041 |
| 600 | 2 | 5.142 | 5.839 | 13.301 | 5.028 | 0.811 |
| 600 | 3 | 5.142 | 6.592 | 16.125 | 5.122 | 1.470 |

The mean work over twice the potential's mean harmonic energy is r = 1.004 at 0 K, r = 1.177 at 300 K and r = 1.418 at 600 K. A ratio above 1, from either part, means that DFT's own amplitudes would be smaller. Their squares, and with them the shift, go as 1/√r at 0 K and nearer to 1/r when warm.

### Polar waves longer than the supercell

The Born charges haven't been calculated, so the part of the polar phonons whose waves are longer than the supercell isn't given. It would narrow the gap further.

### Thermal expansion

The expansion hasn't been calculated up to these temperatures, so the shifts are at a fixed lattice.

### Error bars and the sum

The sampling error is the standard error over the patterns. The error from the choice of levels is the difference from the wide groups' mean shifts, of −138.6 meV at 0 K, −283.2 meV at 300 K and −525.6 meV at 600 K. The error from the size is the difference between the two supercells' wide groups at 300 K, |−283.2 − (−333.7)| = 50.5 meV, or that difference's standard error of 73.3 meV if it is more. It includes the smaller supercell's sampling noise and its coarser sum over the electrons' wave vectors, and tests no direction in which the two are equally long. At another temperature it is multiplied by the ratio of the wide groups' shifts, capped at 2. The error from the amplitudes is the shift times |1/√r − 1| at 0 K, and times |1/r − 1| above.

| T (K) | Sampling (meV) | Choice of levels (meV) | Supercell's size, by the wider groups (meV) | Amplitudes (meV) | In quadrature (meV) | DFT's restoring work over the harmonic one |
| --- | --- | --- | --- | --- | --- | --- |
| 0 | 22.7 | 22.8 | 35.9 | 0.3 | 48.2 | 1.00 |
| 300 | 42.8 | 54.6 | 73.3 | 50.7 | 112.9 | 1.18 |
| 600 | 66.6 | 97.1 | 136.0 | 183.6 | 257.1 | 1.42 |

| T (K) | In the supercell (meV) |
| --- | --- |
| 0 | −161 ± 48 |
| 300 | −338 ± 113 |
| 600 | −623 ± 257 |

Between 300 and 600 K the slope is (−623 − (−338))/300 = −0.950 meV/K. The patterns' own slopes in the supercell are −0.921, −0.819 and −1.109 meV/K, with a standard error of 0.085. The errors from the levels, the size and the amplitudes change between those temperatures by 0.142, 0.209 and 0.443 meV/K, and all four in quadrature give ±0.517 meV/K.

If one phonon of energy E did it all, the supercell's shift would be A coth(E/2kT). A least-squares fit to the three temperatures gives A = −162.5 meV and E = 27.5 meV, and misses by at most 4.3 meV. Fitted one at a time, the patterns give 30.6, 24.2 and 27.2 meV, a standard error of 1.8. Fitted in the same way, the wider groups of levels give 28.0. The supercell's mean phonon has 29.8 meV.

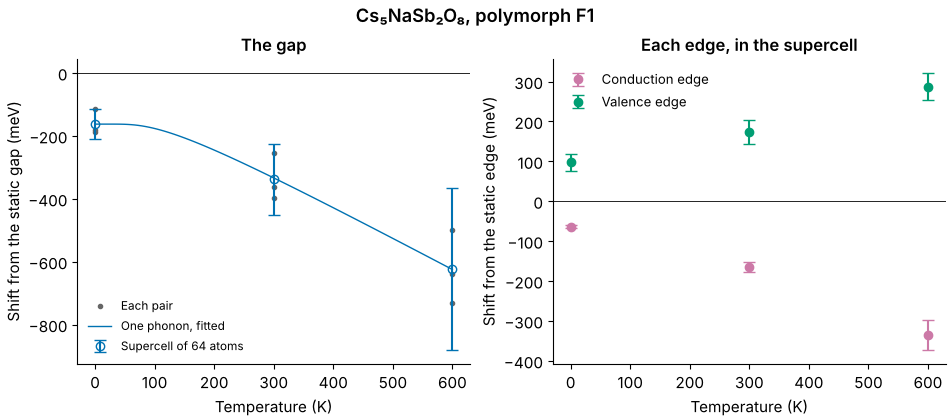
The gap's shift from its value with the atoms at rest, with its error bars (left), and each edge's shift in the main supercell, with its standard error (right).

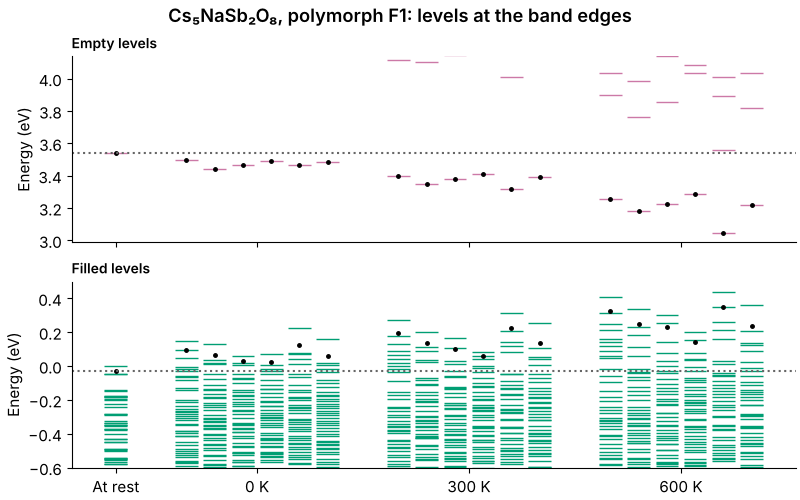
The levels at each band edge's wave vector in the main supercell, at rest and in each displaced arrangement that is used, measured from the highest filled level at rest. Black dots are the means that stand for the edges, and the dotted lines are those at rest.

### Limits

No bar covers the functional's error in the coupling. Self-trapping and spin–orbit coupling are left out. Each edge is followed at one wave vector, and another may pass it.

At 600 K DFT's restoring work is over 1.25 times the harmonic one. The amplitudes' error is then one-sided, towards a smaller shift.

The polar waves longer than the supercell are left out, and would narrow the gap further.

Thermal expansion is left out.

### Wall time and hardware

Phonons by finite displacements in PET-MAD, supercells of 64 and 32 atoms: 133 s of wall time on 16 virtual x86-64 CPUs (Intel(R) Xeon(R) Processor @ 2.80GHz), loading included
VASP, r²SCAN+rVV10, self-consistent supercell of 64 atoms: a median of 7 min of wall time each (3 to 20 over 19 runs, to the nearest minute), on 60 virtual x86-64 CPUs of shared hosts
VASP, r²SCAN+rVV10, self-consistent supercell of 32 atoms: a median of 3 min of wall time each (2 to 4 over 5 runs, to the nearest minute), on 16 virtual x86-64 CPUs of shared hosts
